# Inelastic neutron scattering: BaTi4Ge8, polymorph S3

BaTi4Ge8 is treated as an alloy, with no charges.

The phonons here are calculated in the learned interatomic potential that was used for the structure search.

A neutron that creates a phonon loses that phonon's energy, so the scattering at each momentum transfer Q maps the spectrum. For one mode of angular frequency ω and eigenvector e, the strength is |Σ b·exp(−Q·U·Q/2)·(Q·e)/√m|²·(n + 1)·ħ/(2ω). Σ runs over the primitive cell's N atoms, b is the natural element's coherent scattering length in pymatgen's table, U the atom's mean square displacement, m its mass and n the mode's occupation. The dynamical matrix is taken at Q with the atoms' positions in its phases, so e already holds the phase factor through which the atoms interfere. S(Q, E) is the sum of the strengths in an energy bin, averaged over the directions of Q, and divided by N and by the bin's width. Modes under 0.1 THz are left out.

## Polymorph S3

The phonons are the learned potential's, from a supercell of 2210 atoms. In each of 40 shells of Q, 0.25 1/Å thick, 100 vectors were drawn at random. The table gives S(Q, E) in thousandths of fm² per meV and atom, averaged over ranges of Q in 1/Å. Empty rows are skipped. Below the optical modes the scattering comes from few of the vectors, and is the least sure. Warming fills the low modes, but its thermal factor also weakens every one-phonon line, so the warm spectrum can lie under the cold one at high energies.

| Energy (meV) | 20 K, Q 0 to 2 | 20 K, Q 2 to 4 | 20 K, Q 4 to 6 | 20 K, Q 6 to 8 | 20 K, Q 8 to 10 | 300 K, Q 2 to 10 |
| --- | --- | --- | --- | --- | --- | --- |
| 0.0 to 1.0 | 1.0 | 1.2 | 1.1 | 26.9 | 0.0 | 80.8 |
| 1.0 to 2.0 | 0.7 | 1.5 | 14.3 | 14.3 | 18.8 | 98.5 |
| 2.0 to 3.0 | 1.1 | 5.3 | 5.9 | 11.4 | 16.2 | 61.8 |
| 3.0 to 4.0 | 0.3 | 8.4 | 14.6 | 31.9 | 48.7 | 129.7 |
| 4.0 to 4.9 | 1.1 | 10.4 | 16.8 | 45.1 | 54.2 | 132.7 |
| 4.9 to 5.9 | 1.8 | 23.2 | 47.9 | 99.0 | 150.5 | 265.0 |
| 5.9 to 6.9 | 1.4 | 18.8 | 42.5 | 80.6 | 127.1 | 201.6 |
| 6.9 to 7.9 | 1.9 | 22.3 | 49.1 | 106.1 | 159.5 | 227.0 |
| 7.9 to 8.9 | 2.7 | 27.5 | 66.5 | 136.4 | 207.7 | 263.5 |
| 8.9 to 9.9 | 3.1 | 38.1 | 89.0 | 159.3 | 262.2 | 310.3 |
| 9.9 to 10.9 | 3.5 | 34.8 | 86.1 | 156.2 | 261.4 | 282.8 |
| 10.9 to 11.9 | 3.7 | 42.2 | 101.2 | 181.2 | 311.3 | 321.5 |
| 11.9 to 12.9 | 4.4 | 41.4 | 107.1 | 196.1 | 298.9 | 308.9 |
| 12.9 to 13.8 | 5.0 | 48.0 | 115.6 | 209.9 | 330.5 | 320.8 |
| 13.8 to 14.8 | 4.6 | 38.7 | 92.0 | 174.9 | 255.5 | 246.8 |
| 14.8 to 15.8 | 4.3 | 31.2 | 81.3 | 155.1 | 233.8 | 207.3 |
| 15.8 to 16.8 | 6.0 | 40.0 | 106.0 | 183.9 | 296.1 | 247.1 |
| 16.8 to 17.8 | 5.9 | 36.0 | 101.1 | 185.8 | 284.5 | 231.5 |
| 17.8 to 18.8 | 6.0 | 38.0 | 99.1 | 184.3 | 294.3 | 229.7 |
| 18.8 to 19.8 | 4.3 | 28.3 | 79.7 | 148.6 | 223.1 | 175.9 |
| 19.8 to 20.8 | 3.6 | 18.4 | 48.2 | 87.2 | 130.3 | 99.9 |
| 20.8 to 21.8 | 2.4 | 12.6 | 38.4 | 61.6 | 101.0 | 73.6 |
| 21.8 to 22.7 | 3.1 | 12.8 | 40.4 | 68.9 | 121.1 | 80.9 |
| 22.7 to 23.7 | 3.9 | 16.6 | 48.8 | 98.1 | 144.6 | 99.4 |
| 23.7 to 24.7 | 3.5 | 13.8 | 36.9 | 75.6 | 123.0 | 77.3 |
| 24.7 to 25.7 | 5.0 | 20.6 | 57.7 | 109.7 | 183.9 | 111.3 |
| 25.7 to 26.7 | 4.9 | 19.6 | 55.1 | 106.7 | 168.5 | 104.2 |
| 26.7 to 27.7 | 2.6 | 10.6 | 29.7 | 56.2 | 83.8 | 53.3 |
| 27.7 to 28.7 | 2.0 | 12.5 | 33.6 | 65.4 | 98.4 | 60.8 |
| 28.7 to 29.7 | 2.1 | 15.1 | 42.2 | 78.0 | 123.4 | 73.8 |
| 29.7 to 30.7 | 1.8 | 15.3 | 40.8 | 79.4 | 122.8 | 72.6 |
| 30.7 to 31.7 | 1.2 | 10.0 | 29.4 | 52.5 | 71.1 | 45.6 |
| 31.7 to 32.6 | 0.8 | 10.7 | 26.8 | 50.7 | 75.6 | 44.9 |
| 32.6 to 33.6 | 0.7 | 10.0 | 25.0 | 44.7 | 72.0 | 41.1 |
| 33.6 to 34.6 | 0.6 | 9.2 | 23.9 | 46.7 | 67.9 | 39.5 |
| 34.6 to 35.6 | 0.6 | 7.4 | 18.2 | 33.5 | 56.5 | 30.3 |
| 35.6 to 36.6 | 0.3 | 5.0 | 14.2 | 26.6 | 41.2 | 22.7 |
| 36.6 to 37.6 | 0.1 | 0.7 | 2.4 | 4.5 | 5.9 | 3.4 |
| 37.6 to 38.6 | 0.6 | 4.0 | 12.5 | 23.6 | 34.3 | 18.3 |

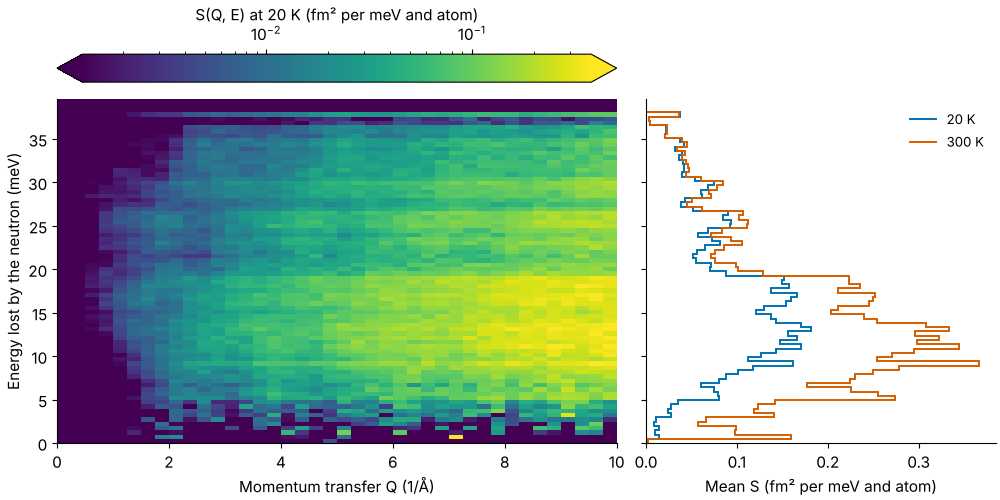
The coherent one-phonon scattering by a powder of S3 at 20 K (left, on a logarithmic scale), and its mean over Q from 2 to 10 1/Å at two temperatures (right). The speckle comes from sampling 100 vectors in each shell of Q.

These are the peaks of the mean spectrum at 20 K. A peak is a bin, 0.49 meV wide, that stands over three combined standard errors above the dip between it and any higher one. The search starts after the first bin that lies wholly above 0.1 THz, and at most the ten highest are listed.

| Energy (meV) | THz | S (fm² per meV and atom) | Standard error of S over ten batches of directions |
| --- | --- | --- | --- |
| 5.2 | 1.26 | 0.0807 | ±0.0039 |
| 9.1 | 2.21 | 0.1622 | ±0.0035 |
| 11.1 | 2.69 | 0.1710 | ±0.0036 |
| 13.1 | 3.17 | 0.1810 | ±0.0030 |
| 17.1 | 4.13 | 0.1659 | ±0.0040 |
| 18.1 | 4.36 | 0.1578 | ±0.0025 |
| 23.0 | 5.56 | 0.0818 | ±0.0035 |
| 25.5 | 6.16 | 0.0935 | ±0.0026 |
| 29.9 | 7.23 | 0.0751 | ±0.0015 |
| 34.4 | 8.31 | 0.0416 | ±0.0012 |

## Limits

The bars cover the sampling alone. Incoherent scattering, absorption, scattering by several phonons and the modes' widths are left out, as is which Q and E an instrument can reach.
